# Thermoelectric transport: Al5Bi2Cl21, polymorph F1

The bands are VASP's, in r²SCAN, with a Hubbard U where the polymorph has one.

The nominal charges in Al5Bi2Cl21 are Al +3, Bi +3 and Cl -1.

## Thermoelectric transport in Al5Bi2Cl21 (F1)

The values are those of one ordering, F1-1, which stands for 50% of the polymorph at 300 K. The other orderings are left out, and so is the scattering by disorder. The bands, and any rates of scattering, are those of the calculation of the carriers.

### From the bands alone

The Seebeck coefficient S is the mean entropy that a carrier takes with it, over its charge. It depends on how the time between collisions changes with energy, and not on its size, so with few carriers, all of one kind, the bands nearly settle it. Rigid bands are filled to each doping. Two simple models show how much it hangs on the scattering: one time for all carriers, and a rate in proportion to the density of states, as sound waves give. σ/τ is the conductivity for each second of that one time. A mean S is tr(σS)/tr σ, in which each direction counts by its conductivity, so off-diagonal terms can put it outside the three entries shown. The second model's rate can turn the sign of S, which is that model's doing and no prediction. Where heat excites about as many carriers as the doping gives, electrons and holes cancel in S, which then hangs on the gap and on the ratio of their times.

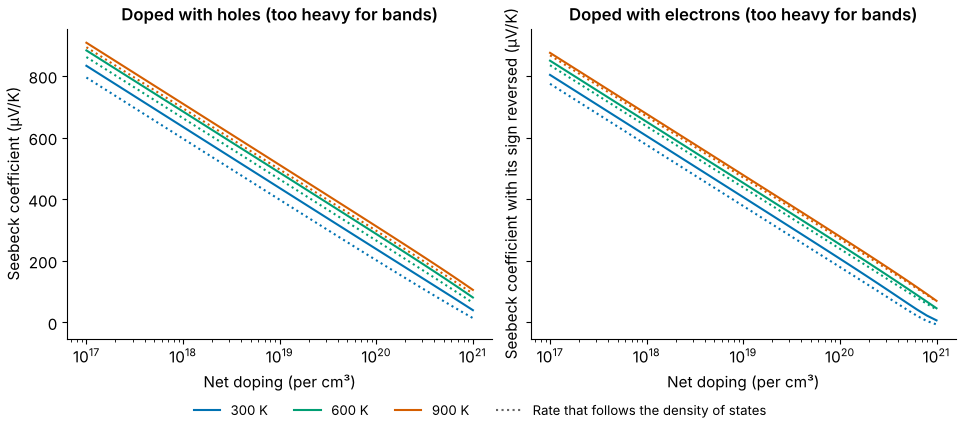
The Seebeck coefficient of Al5Bi2Cl21 (F1) from its bands alone, for grains side by side. Solid lines give every carrier the same time between collisions, and dotted ones a rate of scattering in proportion to the density of states. Where the carriers are too heavy for bands, the values are only formal.

With holes, which are too heavy for band transport, so that these are formal values, BoltzTraP2's sums give the following, with S in μV/K:

| T (K) | Net doping per cm³ | Fermi level into the band (eV) | S xx | S yy | S zz | Mean S | Mean S in the second model | σ/τ (S/(m s)) |
| --- | --- | --- | --- | --- | --- | --- | --- | --- |
| 300 | 10¹⁷ | −0.209 | +841 | +824 | +826 | +833 | +795 | 3.50×10¹⁴ |
| 300 | 3×10¹⁷ | −0.180 | +746 | +730 | +731 | +739 | +700 | 1.05×10¹⁵ |
| 300 | 10¹⁸ | −0.149 | +642 | +626 | +628 | +635 | +597 | 3.50×10¹⁵ |
| 300 | 3×10¹⁸ | −0.121 | +548 | +531 | +533 | +540 | +502 | 1.05×10¹⁶ |
| 300 | 10¹⁹ | −0.089 | +444 | +428 | +429 | +436 | +398 | 3.48×10¹⁶ |
| 300 | 3×10¹⁹ | −0.060 | +349 | +333 | +335 | +342 | +304 | 1.03×10¹⁷ |
| 300 | 10²⁰ | −0.027 | +245 | +230 | +233 | +238 | +202 | 3.24×10¹⁷ |
| 300 | 3×10²⁰ | +0.006 | +149 | +139 | +141 | +144 | +111 | 8.37×10¹⁷ |
| 300 | 10²¹ | +0.054 | +39 | +46 | +44 | +40 | +14 | 1.71×10¹⁸ |
| 600 | 10¹⁷ | −0.470 | +884 | +888 | +883 | +883 | +862 | 1.63×10¹⁴ |
| 600 | 3×10¹⁷ | −0.413 | +789 | +794 | +789 | +788 | +767 | 4.88×10¹⁴ |
| 600 | 10¹⁸ | −0.351 | +686 | +690 | +685 | +685 | +663 | 1.63×10¹⁵ |
| 600 | 3×10¹⁸ | −0.294 | +591 | +595 | +590 | +590 | +568 | 4.88×10¹⁵ |
| 600 | 10¹⁹ | −0.232 | +487 | +492 | +486 | +486 | +465 | 1.62×10¹⁶ |
| 600 | 3×10¹⁹ | −0.175 | +392 | +397 | +392 | +391 | +370 | 4.81×10¹⁶ |
| 600 | 10²⁰ | −0.111 | +288 | +293 | +288 | +287 | +266 | 1.55×10¹⁷ |
| 600 | 3×10²⁰ | −0.050 | +191 | +199 | +192 | +191 | +170 | 4.25×10¹⁷ |
| 600 | 10²¹ | +0.028 | +79 | +96 | +84 | +81 | +64 | 1.03×10¹⁸ |
| 900 | 10¹⁷ | −0.744 | +906 | +922 | +909 | +908 | +893 | 1.01×10¹⁴ |
| 900 | 3×10¹⁷ | −0.659 | +811 | +827 | +814 | +813 | +799 | 3.02×10¹⁴ |
| 900 | 10¹⁸ | −0.565 | +708 | +724 | +711 | +710 | +695 | 1.01×10¹⁵ |
| 900 | 3×10¹⁸ | −0.480 | +613 | +629 | +616 | +615 | +600 | 3.01×10¹⁵ |
| 900 | 10¹⁹ | −0.387 | +509 | +525 | +512 | +511 | +497 | 1.00×10¹⁶ |
| 900 | 3×10¹⁹ | −0.301 | +414 | +431 | +417 | +416 | +402 | 2.98×10¹⁶ |
| 900 | 10²⁰ | −0.206 | +310 | +327 | +313 | +312 | +298 | 9.71×10¹⁶ |
| 900 | 3×10²⁰ | −0.117 | +213 | +232 | +217 | +216 | +202 | 2.72×10¹⁷ |
| 900 | 10²¹ | −0.007 | +101 | +128 | +107 | +106 | +94 | 7.08×10¹⁷ |

With four different tenths of the k-points left out of the fit, the mean S at 300 K and 10¹⁹ holes per cm³ is +439.3, +435.7, +435.9 and +434.8.

With electrons, which are too heavy for band transport, so that these are formal values, BoltzTraP2's sums give the following, with S in μV/K:

| T (K) | Net doping per cm³ | Fermi level into the band (eV) | S xx | S yy | S zz | Mean S | Mean S in the second model | σ/τ (S/(m s)) |
| --- | --- | --- | --- | --- | --- | --- | --- | --- |
| 300 | 10¹⁷ | −0.199 | −812 | −815 | −787 | −804 | −775 | 5.51×10¹⁴ |
| 300 | 3×10¹⁷ | −0.171 | −718 | −720 | −692 | −709 | −680 | 1.65×10¹⁵ |
| 300 | 10¹⁸ | −0.140 | −614 | −617 | −588 | −605 | −576 | 5.50×10¹⁵ |
| 300 | 3×10¹⁸ | −0.111 | −519 | −522 | −493 | −511 | −482 | 1.65×10¹⁶ |
| 300 | 10¹⁹ | −0.080 | −415 | −418 | −390 | −407 | −378 | 5.46×10¹⁶ |
| 300 | 3×10¹⁹ | −0.051 | −320 | −323 | −295 | −312 | −283 | 1.61×10¹⁷ |
| 300 | 10²⁰ | −0.017 | −215 | −218 | −193 | −207 | −180 | 5.02×10¹⁷ |
| 300 | 3×10²⁰ | +0.020 | −116 | −120 | −102 | −109 | −85 | 1.24×10¹⁸ |
| 300 | 10²¹ | +0.079 | −8 | −27 | −9 | −7 | +6 | 1.94×10¹⁸ |
| 600 | 10¹⁷ | −0.449 | −855 | −861 | −842 | −850 | −835 | 2.76×10¹⁴ |
| 600 | 3×10¹⁷ | −0.392 | −761 | −767 | −748 | −755 | −740 | 8.29×10¹⁴ |
| 600 | 10¹⁸ | −0.329 | −657 | −663 | −644 | −651 | −637 | 2.76×10¹⁵ |
| 600 | 3×10¹⁸ | −0.273 | −562 | −568 | −549 | −557 | −542 | 8.28×10¹⁵ |
| 600 | 10¹⁹ | −0.210 | −458 | −464 | −445 | −453 | −438 | 2.75×10¹⁶ |
| 600 | 3×10¹⁹ | −0.153 | −363 | −369 | −350 | −358 | −343 | 8.13×10¹⁶ |
| 600 | 10²⁰ | −0.088 | −259 | −265 | −246 | −253 | −239 | 2.59×10¹⁷ |
| 600 | 3×10²⁰ | −0.024 | −161 | −168 | −150 | −156 | −144 | 6.81×10¹⁷ |
| 600 | 10²¹ | +0.064 | −50 | −58 | −39 | −46 | −42 | 1.43×10¹⁸ |
| 900 | 10¹⁷ | −0.711 | −882 | −882 | −868 | −875 | −867 | 1.75×10¹⁴ |
| 900 | 3×10¹⁷ | −0.626 | −787 | −788 | −773 | −781 | −773 | 5.24×10¹⁴ |
| 900 | 10¹⁸ | −0.532 | −684 | −684 | −670 | −677 | −669 | 1.75×10¹⁵ |
| 900 | 3×10¹⁸ | −0.447 | −589 | −589 | −575 | −582 | −574 | 5.23×10¹⁵ |
| 900 | 10¹⁹ | −0.354 | −485 | −485 | −471 | −478 | −470 | 1.74×10¹⁶ |
| 900 | 3×10¹⁹ | −0.268 | −390 | −390 | −376 | −383 | −376 | 5.16×10¹⁶ |
| 900 | 10²⁰ | −0.172 | −286 | −286 | −271 | −279 | −271 | 1.66×10¹⁷ |
| 900 | 3×10²⁰ | −0.080 | −189 | −188 | −174 | −182 | −176 | 4.51×10¹⁷ |
| 900 | 10²¹ | +0.040 | −80 | −73 | −60 | −70 | −69 | 1.05×10¹⁸ |

With four different tenths of the k-points left out of the fit, the mean S at 300 K and 10¹⁹ electrons per cm³ is −406.2, −405.6, −408.4 and −406.6.

### Limits

The error bar on a Seebeck coefficient from the bands alone is its largest change when a tenth of the k-points is left out of the fit. That covers the sampling alone, and not the functional or the model. Spin–orbit coupling is left out of F1-1, though heavy elements make up much of a band edge in the run that relaxed the cell, so that side's mass is uncertain. No power factor is given for holes. The holes' conductivity mass is over 3 electron masses, so they would go only about an atomic spacing between collisions, and band transport doesn't describe them. No power factor is given for electrons. The electrons' conductivity mass is over 3 electron masses, so they would go only about an atomic spacing between collisions, and band transport doesn't describe them. The holes are so heavy that they may hop, and the Seebeck coefficient of a band then doesn't apply. The electrons are so heavy that they may hop, and the Seebeck coefficient of a band then doesn't apply. The bands are taken as rigid, and as they are at 0 K. Whether the crystal can be doped so far, or survives these temperatures, isn't decided here.
